# The electronic structure of NaZn2AsSe, state by state (part 1 of 2)

The nominal charges in NaZn2AsSe are Na +1, Zn +2, As -3 and Se -2. A search with a learned interatomic potential found its low states, of which a few were chosen to stand for the rest. The states were relaxed in DFT (VASP 6.6.1, r²SCAN+rVV10, PAW, a cutoff of 600 eV, no spin-orbit coupling and no U), keeping their symmetry. They were picked by the potential's energies, as the lowest states of the close polymorphs and of some unlike ones, with samples of the orderings, so some low states are left out. The relaxations used a coarser k-mesh than the final energies and bands. A structure is given by its space group, its conventional cell in Å and degrees, and one atom of each site, with its Wyckoff position and fractional coordinates. Wave vectors and meshes refer to the primitive cell that was calculated, which isn't always the one printed. An atom's neighbours are those within 1.2 times the distance of its nearest, with each distance scaled by the two atoms' covalent radii, and any within the sum of those radii.

F1-1, one ordering of polymorph F1, has 20 atoms in the cell that was calculated.
Its relaxation, from the learned potential's structure, with the volume in Å³/atom, the pressure in GPa, the largest force in eV/Å and the energy in meV/atom above the last step's:
21.167 -0.54 0.098 +0.63
20.745 +0.22 0.147 +0.89
20.878 +0.26 0.044 +0.19
20.927 +0.10 0.029 +0.04
20.948 +0.07 0.009 0.00
Relaxed:
C2/m; a 16.101, b 4.112, c 14.071, α 90.0, β 115.9, γ 90.0
Na 4i 0.749 0.500 0.129
Na 4i 0.249 0.000 0.620
Zn 4i 0.921 0.500 0.046
Zn 4i 0.089 0.000 0.709
Zn 4i 0.945 0.500 0.556
Zn 4i 0.050 0.000 0.196
As 4i 0.882 0.500 0.361
As 4i 0.120 0.000 0.896
Se 4i 0.385 0.000 0.855
Se 4i 0.120 0.000 0.391
Na has 6 As/Se at 2.98–3.06 Å; Zn has 3 or 4 As/Se at 2.41–2.80 Å.
By those neighbours, the Na polyhedra share edges with one another and form sheets; the Zn polyhedra share corners and edges with one another and form sheets. All the bonds between cations and anions together form a three-dimensional network.

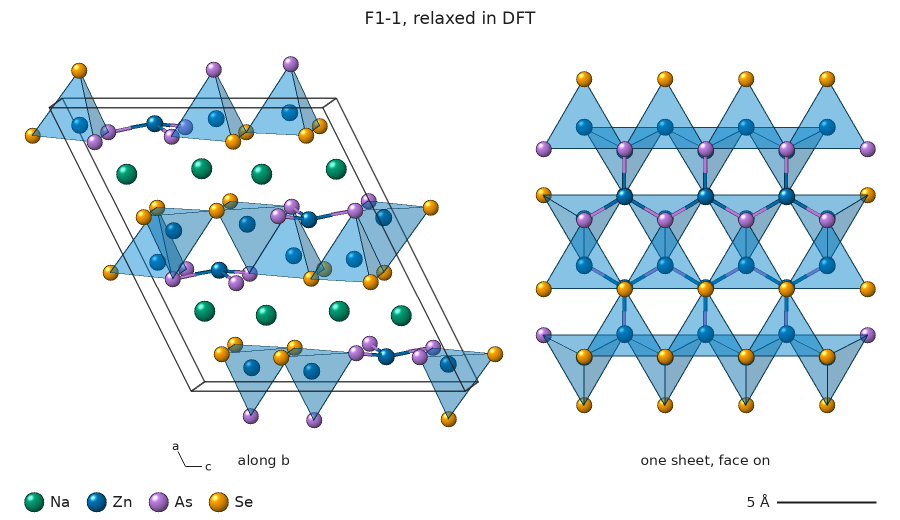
F1-1, relaxed in DFT, seen along b (left) and as one sheet, face on (right), with its conventional cell outlined. Polyhedra are drawn round Zn where four to nine neighbours enclose it, and the bonds of Na are left out.

Volume 20.95 Å³/atom. Energy +1.2 meV/atom above DFT's lowest, where the learned potential had 0.0 above its own lowest of these.
On the final k-mesh, 6×3×2, the largest force is 0.009 eV/Å.
The gap is 1.45 eV, and the smallest direct one 1.46 eV.
The valence top lies at A, and is 65% As p, 14% Zn p, 12% Zn d and 8% Se p. Its inverse masses along x, y and z are 0.43, 5.21 and 0.07 per electron mass.
The conduction bottom lies at Γ, and is 52% Zn s, 18% Se s, 16% As s and 4% Na s, 2-fold degenerate or nearly so. Its inverse masses along x, y and z, as a mean over those bands, are 4.13, 8.03 and 7.22 per electron mass.
The relaxation and the bands in r²SCAN+rVV10 took 23.9 CPU core-hours.
In our DFT code, on that code's own k-mesh, r²SCAN without rVV10 gives a gap of 1.48 eV and the hybrid with 14.1% exact exchange 2.24 eV. That share is 1/ε∞, with ε∞ = 7.09 from r²SCAN's linear response for S4, since this one's own ε∞ wasn't calculated. Adding the shift gives 2.21 eV.
The bands nearest the valence top, in eV from it:
Γ: -1.10 -1.06 -0.78 -0.72 -0.56 -0.26 -0.13 -0.01 1.45 1.45 2.18 2.50 2.63 2.64 2.84 3.03
C: -2.25 -2.02 -1.88 -1.55 -1.50 -1.33 -1.21 -0.82 2.29 2.31 2.42 2.43 2.90 3.58 3.63 3.79
C_2: -2.25 -2.02 -1.88 -1.55 -1.50 -1.33 -1.21 -0.82 2.29 2.31 2.42 2.43 2.90 3.58 3.63 3.79
Y_2: -1.21 -1.14 -0.97 -0.78 -0.75 -0.21 -0.19 -0.16 1.64 2.07 2.37 2.69 2.83 3.12 3.33 3.46
M_2: -1.58 -1.30 -1.10 -0.90 -0.77 -0.69 -0.30 -0.15 2.17 2.34 2.48 2.56 3.09 3.10 3.24 3.36
D: -2.24 -1.97 -1.75 -1.70 -1.56 -1.43 -1.40 -0.80 2.44 2.46 3.02 3.11 3.25 3.27 3.45 3.53
D_2: -2.24 -1.97 -1.75 -1.70 -1.56 -1.43 -1.40 -0.80 2.44 2.46 3.02 3.11 3.25 3.27 3.45 3.53
A: -1.35 -1.02 -1.00 -0.81 -0.80 -0.56 -0.32 0.00 2.12 2.15 2.35 2.36 2.39 2.61 2.73 2.75
L_2: -2.18 -1.85 -1.83 -1.67 -1.54 -1.45 -1.41 -0.80 2.55 2.64 3.05 3.14 3.15 3.26 3.37 3.40
V_2: -2.18 -2.04 -1.94 -1.60 -1.37 -1.34 -1.18 -0.78 2.17 2.36 2.52 2.68 3.12 3.20 3.25 3.61
0.5 of the way from Γ to C: -1.90 -1.60 -1.51 -1.47 -1.14 -1.08 -0.79 -0.59 2.67 2.87 3.15 3.15 3.27 3.32 3.59 3.60
0.5 of the way from C_2 to Y_2: -1.98 -1.89 -1.62 -1.46 -1.22 -1.15 -1.02 -0.64 2.89 2.97 3.23 3.51 3.65 3.70 3.85 4.11
0.5 of the way from Y_2 to Γ: -1.43 -1.04 -0.81 -0.78 -0.77 -0.25 -0.17 -0.07 1.54 2.06 2.17 2.41 2.73 2.88 3.11 3.22
0.5 of the way from Γ to M_2: -1.21 -1.07 -1.01 -0.91 -0.77 -0.40 -0.28 -0.08 1.81 2.11 2.26 2.53 2.61 2.90 3.02 3.24
0.5 of the way from M_2 to D: -1.86 -1.65 -1.65 -1.37 -1.27 -1.10 -1.09 -0.50 2.71 2.73 3.04 3.23 3.73 3.73 3.87 4.07
0.5 of the way from D_2 to A: -1.83 -1.71 -1.32 -1.32 -1.10 -1.02 -0.73 -0.47 2.61 2.69 2.79 3.04 3.10 3.37 3.39 3.79
0.5 of the way from A to Γ: -1.15 -1.06 -0.83 -0.79 -0.66 -0.43 -0.29 -0.01 1.78 1.83 2.17 2.27 2.53 2.79 2.86 2.97
0.5 of the way from L_2 to Γ: -1.83 -1.70 -1.48 -1.34 -1.14 -1.08 -0.72 -0.52 2.66 2.89 2.96 3.07 3.20 3.39 3.50 3.69
0.5 of the way from Γ to V_2: -1.83 -1.63 -1.56 -1.44 -1.21 -1.03 -0.78 -0.60 2.77 3.02 3.09 3.20 3.29 3.45 3.71 3.77
The density of states per eV and atom, smeared by 0.1 eV, against the energy in eV from the valence top. An orbital's share counts only what lies in the atoms' spheres. Energies with no states are left out. Columns: total, Zn s, Zn p, Zn d, As p, Se p.
-7.6: 0.49 0.00 0.00 0.43 0.01 0.01
-7.4: 3.62 0.02 0.00 3.27 0.04 0.05
-7.2: 5.81 0.03 0.01 5.37 0.06 0.04
-7.0: 5.76 0.02 0.01 5.43 0.04 0.02
-6.8: 3.40 0.01 0.00 3.21 0.01 0.01
-6.6: 0.90 0.01 0.00 0.82 0.00 0.00
-6.4: 0.04 0.00 0.00 0.04 0.00 0.00
-5.8: 0.01 0.00 0.00 0.00 0.00 0.00
-5.6: 0.14 0.03 0.00 0.01 0.01 0.02
-5.4: 0.32 0.06 0.01 0.03 0.02 0.06
-5.2: 0.46 0.09 0.01 0.04 0.03 0.08
-5.0: 0.55 0.10 0.01 0.06 0.05 0.08
-4.8: 0.59 0.10 0.01 0.06 0.05 0.09
-4.6: 0.50 0.09 0.01 0.05 0.06 0.07
-4.4: 0.44 0.06 0.01 0.04 0.05 0.06
-4.2: 0.33 0.04 0.02 0.03 0.04 0.05
-4.0: 0.23 0.03 0.01 0.02 0.03 0.03
-3.8: 0.15 0.02 0.01 0.01 0.02 0.03
-3.6: 0.24 0.01 0.02 0.01 0.02 0.06
-3.4: 0.38 0.01 0.03 0.02 0.04 0.09
-3.2: 0.44 0.01 0.03 0.02 0.04 0.11
-3.0: 0.60 0.02 0.05 0.03 0.06 0.16
-2.8: 0.61 0.02 0.05 0.03 0.07 0.16
-2.6: 0.53 0.01 0.04 0.03 0.07 0.14
-2.4: 0.56 0.01 0.05 0.03 0.07 0.15
-2.2: 0.42 0.01 0.03 0.02 0.05 0.12
-2.0: 0.48 0.01 0.04 0.03 0.11 0.09
-1.8: 0.59 0.01 0.04 0.03 0.14 0.11
-1.6: 0.65 0.01 0.04 0.04 0.15 0.13
-1.4: 0.68 0.02 0.05 0.04 0.19 0.11
-1.2: 0.55 0.01 0.04 0.03 0.17 0.08
-1.0: 0.53 0.01 0.04 0.03 0.17 0.07
-0.8: 0.45 0.00 0.03 0.03 0.16 0.05
-0.6: 0.21 0.00 0.01 0.01 0.07 0.03
-0.4: 0.20 0.00 0.01 0.02 0.07 0.03
-0.2: 0.13 0.00 0.01 0.01 0.05 0.01
0.0: 0.05 0.00 0.00 0.00 0.02 0.01
1.4: 0.02 0.01 0.00 0.00 0.00 0.00
1.6: 0.01 0.00 0.00 0.00 0.00 0.00
1.8: 0.02 0.01 0.00 0.00 0.00 0.00
2.0: 0.05 0.01 0.00 0.00 0.00 0.00
2.2: 0.14 0.03 0.01 0.00 0.00 0.00
2.4: 0.28 0.05 0.02 0.01 0.01 0.01
2.6: 0.53 0.09 0.04 0.01 0.02 0.02
2.8: 0.57 0.11 0.04 0.01 0.02 0.03
3.0: 0.44 0.08 0.03 0.01 0.02 0.03
3.2: 0.56 0.09 0.04 0.01 0.03 0.03
3.4: 0.61 0.09 0.04 0.01 0.03 0.04
3.6: 0.45 0.06 0.03 0.01 0.03 0.03
3.8: 0.44 0.06 0.03 0.01 0.03 0.03
4.0: 0.47 0.06 0.04 0.01 0.04 0.03
4.2: 0.51 0.05 0.04 0.02 0.04 0.03
4.4: 0.44 0.04 0.04 0.01 0.04 0.03
4.6: 0.52 0.04 0.05 0.02 0.04 0.03
4.8: 0.54 0.03 0.06 0.02 0.04 0.03
5.0: 0.49 0.02 0.06 0.01 0.03 0.02
5.2: 0.48 0.01 0.07 0.01 0.03 0.02
5.4: 0.60 0.01 0.09 0.02 0.03 0.02
5.6: 0.59 0.02 0.09 0.02 0.03 0.03
5.8: 0.51 0.01 0.08 0.02 0.02 0.03
6.0: 0.47 0.01 0.08 0.01 0.02 0.03
6.2: 0.65 0.01 0.10 0.02 0.04 0.03
6.4: 0.55 0.01 0.08 0.02 0.03 0.03
6.6: 0.54 0.01 0.07 0.02 0.03 0.03
6.8: 0.56 0.01 0.06 0.02 0.04 0.04

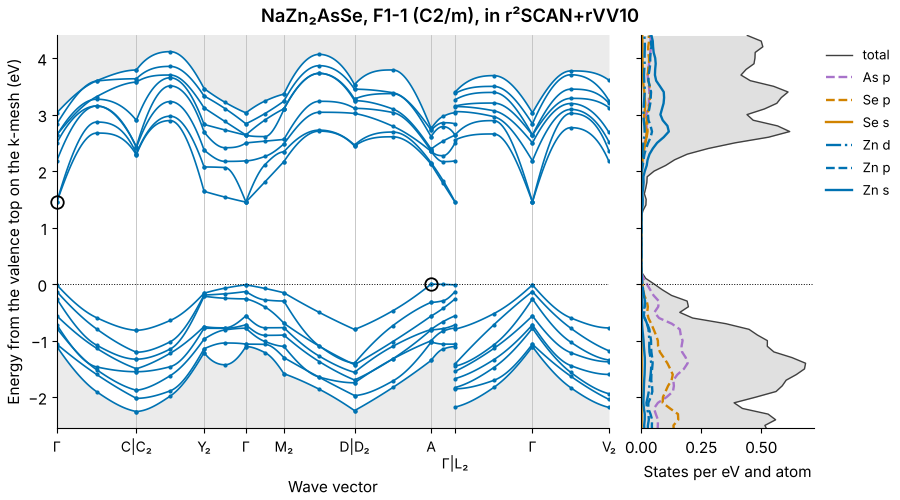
Bands and density of states of F1-1, in its cell of 20 atoms. The gap is 1.45 eV and indirect. The valence top lies at A with most weight on As p, and the conduction bottom at Γ with most on Zn s. Dots are calculated levels and lines join them in order of energy; only 16 bands round the valence top were kept, and any others lie in the grey areas. Rings mark the band edges.

F1-142, an ordering of polymorph F1, has 40 atoms in the cell that was calculated.
Relaxed:
P1; a 8.212, b 8.286, c 13.007, α 79.9, β 80.9, γ 75.6
Na 0.372 0.377 0.127
Na 0.122 0.626 0.880
Na 0.374 0.877 0.623
Na 0.124 0.127 0.373
Na 0.875 0.377 0.129
Na 0.625 0.627 0.878
Na 0.877 0.879 0.622
Na 0.627 0.128 0.372
Zn 0.273 0.807 0.052
Zn 0.225 0.164 0.945
Zn 0.468 0.418 0.691
Zn 0.039 0.586 0.302
Zn 0.293 0.292 0.535
Zn 0.216 0.674 0.445
Zn 0.472 0.947 0.210
Zn 0.050 0.051 0.789
Zn 0.787 0.830 0.063
Zn 0.715 0.181 0.956
Zn 0.979 0.417 0.692
Zn 0.515 0.580 0.311
Zn 0.787 0.302 0.546
Zn 0.714 0.708 0.445
Zn 0.958 0.920 0.205
Zn 0.529 0.055 0.789
As 0.308 0.406 0.353
As 0.055 0.651 0.109
As 0.310 0.905 0.862
As 0.435 0.844 0.397
As 0.057 0.162 0.606
As 0.692 0.101 0.143
As 0.943 0.851 0.397
As 0.558 0.161 0.606
Se 0.188 0.600 0.649
Se 0.441 0.346 0.891
Se 0.193 0.092 0.140
Se 0.806 0.417 0.358
Se 0.692 0.593 0.645
Se 0.942 0.344 0.892
Se 0.558 0.663 0.109
Se 0.805 0.915 0.860
Na has 6 As/Se at 2.94–3.11 Å; Zn has 3 or 4 As/Se at 2.39–2.86 Å.
By those neighbours, the Na polyhedra share edges with one another and form sheets; the Zn polyhedra share corners and edges with one another and form sheets. All the bonds between cations and anions together form a three-dimensional network.
Volume 20.95 Å³/atom. Energy +7.5 meV/atom above DFT's lowest, where the learned potential had +6.5 above its own lowest of these.
On the final k-mesh, 3×3×2, the largest force is 0.049 eV/Å.
The gap is 1.07 eV, and direct.
The valence top lies at k = (0.000, 0.000, 0.000) in the calculated cell's axes, and is 63% As p, 14% Se p, 13% Zn d and 9% Zn p. Its inverse masses along x, y and z are 8.66, 0.53 and 0.35 per electron mass.
The conduction bottom lies at k = (0.000, 0.000, 0.000) in the calculated cell's axes, and is 56% Zn s, 20% Se s, 9% As s, 3% Zn p and 3% Na s. Its inverse masses along x, y and z are 7.51, 3.56 and 6.50 per electron mass.
The relaxation and the bands in r²SCAN+rVV10 took 41.18 CPU core-hours.
In our DFT code, on that code's own k-mesh, r²SCAN without rVV10 gives a gap of 1.11 eV and the hybrid with 14.1% exact exchange 1.87 eV. That share is 1/ε∞, with ε∞ = 7.09 from r²SCAN's linear response for S4, since this one's own ε∞ wasn't calculated. Adding the shift gives 1.83 eV.
The r²SCAN and hybrid runs together took 12.85 CPU core-hours.

F1-144, an ordering of polymorph F1, has 40 atoms in the cell that was calculated.
Relaxed:
P1; a 8.212, b 8.270, c 12.996, α 80.1, β 80.9, γ 75.7
Na 0.378 0.377 0.123
Na 0.128 0.629 0.872
Na 0.378 0.873 0.626
Na 0.128 0.124 0.377
Na 0.874 0.375 0.124
Na 0.623 0.625 0.873
Na 0.873 0.876 0.624
Na 0.624 0.122 0.379
Zn 0.291 0.838 0.053
Zn 0.204 0.195 0.956
Zn 0.474 0.428 0.691
Zn 0.023 0.558 0.299
Zn 0.280 0.323 0.568
Zn 0.219 0.679 0.458
Zn 0.466 0.916 0.195
Zn 0.021 0.088 0.802
Zn 0.775 0.807 0.040
Zn 0.730 0.171 0.944
Zn 0.956 0.464 0.708
Zn 0.552 0.555 0.291
Zn 0.773 0.325 0.558
Zn 0.719 0.654 0.455
Zn 0.976 0.945 0.195
Zn 0.547 0.059 0.791
As 0.193 0.595 0.645
As 0.196 0.100 0.145
As 0.811 0.397 0.360
As 0.688 0.598 0.645
As 0.940 0.347 0.894
As 0.557 0.653 0.105
As 0.813 0.909 0.855
As 0.558 0.153 0.604
Se 0.305 0.416 0.359
Se 0.443 0.339 0.893
Se 0.058 0.668 0.108
Se 0.306 0.913 0.858
Se 0.444 0.841 0.391
Se 0.062 0.150 0.605
Se 0.691 0.089 0.146
Se 0.944 0.835 0.388
Na has 6 As/Se at 2.94–3.12 Å; Zn has 3 or 4 As/Se at 2.40–2.80 Å.
By those neighbours, the Na polyhedra share edges with one another and form sheets; the Zn polyhedra share corners and edges with one another and form sheets. All the bonds between cations and anions together form a three-dimensional network.
Volume 20.91 Å³/atom. Energy +7.8 meV/atom above DFT's lowest, where the learned potential had +6.5 above its own lowest of these.
On the final k-mesh, 3×3×2, the largest force is 0.037 eV/Å.
The gap is 1.28 eV, and direct.
The valence top lies at k = (0.000, 0.000, 0.000) in the calculated cell's axes, and is 59% As p, 18% Se p, 12% Zn d and 9% Zn p. Its inverse masses along x, y and z are 8.79, 0.36 and 0.32 per electron mass.
The conduction bottom lies at k = (0.000, 0.000, 0.000) in the calculated cell's axes, and is 67% Zn s, 12% Se s, 9% As s, 4% Zn p and 3% As d. Its inverse masses along x, y and z are 7.78, 2.00 and 6.25 per electron mass.
The relaxation and the bands in r²SCAN+rVV10 took 50.2 CPU core-hours.
In our DFT code, on that code's own k-mesh, r²SCAN without rVV10 gives a gap of 1.31 eV and the hybrid with 14.1% exact exchange 2.10 eV. That share is 1/ε∞, with ε∞ = 7.09 from r²SCAN's linear response for S4, since this one's own ε∞ wasn't calculated. Adding the shift gives 2.08 eV.
The r²SCAN and hybrid runs together took 10.5 CPU core-hours.

F1-18, an ordering of polymorph F1, has 40 atoms in the cell that was calculated.
Its relaxation, from the learned potential's structure, with the volume in Å³/atom, the pressure in GPa, the largest force in eV/Å and the energy in meV/atom above the last step's:
21.119 -0.53 0.108 +0.68
20.699 +0.26 0.183 +0.75
20.837 +0.24 0.114 +0.21
20.856 +0.16 0.059 +0.09
20.902 +0.05 0.010 0.00
Relaxed:
P1; a 8.211, b 8.275, c 12.992, α 80.0, β 80.9, γ 75.6
Na 0.375 0.377 0.126
Na 0.119 0.627 0.879
Na 0.373 0.877 0.625
Na 0.123 0.127 0.375
Na 0.872 0.378 0.126
Na 0.627 0.628 0.878
Na 0.875 0.877 0.626
Na 0.625 0.132 0.373
Zn 0.277 0.806 0.046
Zn 0.218 0.166 0.943
Zn 0.473 0.444 0.700
Zn 0.046 0.561 0.296
Zn 0.274 0.310 0.543
Zn 0.229 0.672 0.446
Zn 0.476 0.946 0.205
Zn 0.040 0.039 0.790
Zn 0.787 0.831 0.050
Zn 0.727 0.163 0.950
Zn 0.965 0.414 0.700
Zn 0.519 0.586 0.307
Zn 0.789 0.337 0.555
Zn 0.701 0.697 0.459
Zn 0.959 0.922 0.193
Zn 0.539 0.049 0.800
As 0.312 0.408 0.357
As 0.054 0.655 0.109
As 0.308 0.908 0.858
As 0.436 0.851 0.394
As 0.056 0.156 0.606
As 0.694 0.598 0.647
As 0.808 0.907 0.858
As 0.691 0.105 0.142
Se 0.189 0.590 0.646
Se 0.439 0.344 0.893
Se 0.192 0.092 0.141
Se 0.806 0.415 0.358
Se 0.941 0.350 0.896
Se 0.557 0.663 0.110
Se 0.941 0.844 0.394
Se 0.555 0.171 0.609
Na has 6 As/Se at 2.96–3.12 Å; Zn has 3 or 4 As/Se at 2.40–2.79 Å.
By those neighbours, the Na polyhedra share edges with one another and form sheets; the Zn polyhedra share corners and edges with one another and form sheets. All the bonds between cations and anions together form a three-dimensional network.

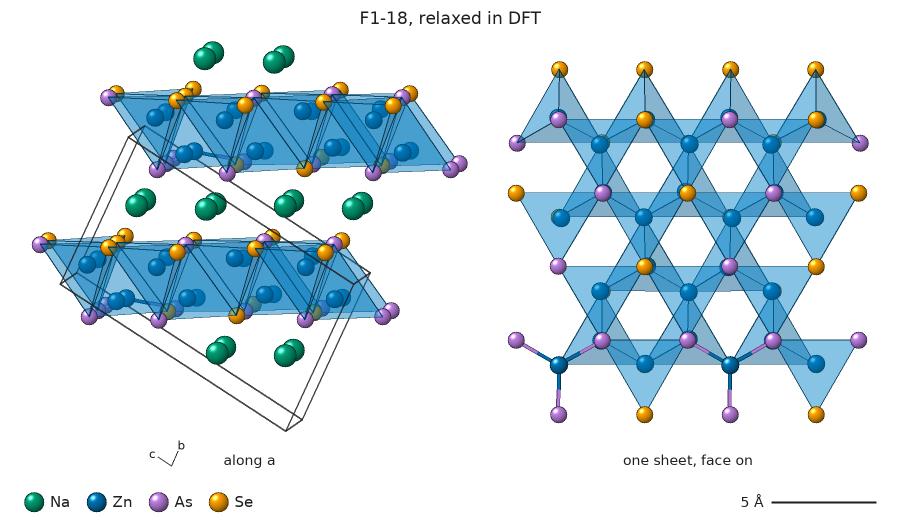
F1-18, relaxed in DFT, seen along a (left) and as one sheet, face on (right), with its conventional cell outlined. Polyhedra are drawn round Zn where four to nine neighbours enclose it, and the bonds of Na are left out.

Volume 20.90 Å³/atom. Energy +4.2 meV/atom above DFT's lowest, where the learned potential had +2.7 above its own lowest of these.
On the final k-mesh, 3×3×2, the largest force is 0.024 eV/Å.
The gap is 1.38 eV, and direct.
The valence top lies at k = (0.000, 0.000, 0.000) in the calculated cell's axes, and is 52% As p, 25% Se p, 13% Zn d and 8% Zn p, 2-fold degenerate or nearly so. Its inverse masses along x, y and z, as a mean over those bands, are 5.14, 1.25 and 3.95 per electron mass.
The conduction bottom lies at k = (0.000, 0.000, 0.000) in the calculated cell's axes, and is 60% Zn s, 17% Se s and 10% As s. Its inverse masses along x, y and z are 7.59, 3.23 and 6.45 per electron mass.
The relaxation and the bands in r²SCAN+rVV10 took 29.98 CPU core-hours.
In our DFT code, on that code's own k-mesh, r²SCAN without rVV10 gives a gap of 1.41 eV and the hybrid with 14.1% exact exchange 2.19 eV. That share is 1/ε∞, with ε∞ = 7.09 from r²SCAN's linear response for S4, since this one's own ε∞ wasn't calculated. Adding the shift gives 2.15 eV.
The r²SCAN and hybrid runs together took 8.83 CPU core-hours.
The density of states per eV and atom, smeared by 0.1 eV, against the energy in eV from the valence top. An orbital's share counts only what lies in the atoms' spheres. Energies with no states are left out. Columns: total, Zn s, Zn p, Zn d, As p, Se p.
-7.6: 0.09 0.00 0.00 0.08 0.00 0.00
-7.4: 2.27 0.02 0.00 2.03 0.03 0.03
-7.2: 6.18 0.04 0.01 5.66 0.06 0.06
-7.0: 6.17 0.02 0.01 5.79 0.04 0.04
-6.8: 4.10 0.01 0.01 3.89 0.01 0.01
-6.6: 1.15 0.01 0.00 1.06 0.00 0.00
-6.4: 0.04 0.00 0.00 0.04 0.00 0.00
-5.6: 0.09 0.02 0.00 0.01 0.01 0.01
-5.4: 0.24 0.05 0.01 0.02 0.02 0.04
-5.2: 0.41 0.08 0.01 0.03 0.03 0.07
-5.0: 0.56 0.10 0.01 0.06 0.05 0.09
-4.8: 0.65 0.11 0.01 0.07 0.05 0.10
-4.6: 0.62 0.10 0.01 0.07 0.05 0.10
-4.4: 0.46 0.07 0.01 0.05 0.04 0.07
-4.2: 0.33 0.04 0.01 0.03 0.03 0.05
-4.0: 0.21 0.03 0.01 0.02 0.02 0.04
-3.8: 0.11 0.01 0.01 0.01 0.01 0.02
-3.6: 0.20 0.01 0.02 0.01 0.02 0.05
-3.4: 0.35 0.01 0.03 0.02 0.03 0.08
-3.2: 0.44 0.01 0.04 0.02 0.04 0.11
-3.0: 0.57 0.02 0.05 0.03 0.06 0.15
-2.8: 0.55 0.02 0.04 0.03 0.06 0.14
-2.6: 0.53 0.01 0.04 0.03 0.07 0.14
-2.4: 0.51 0.01 0.04 0.03 0.07 0.13
-2.2: 0.52 0.01 0.04 0.03 0.08 0.13
-2.0: 0.51 0.01 0.04 0.03 0.10 0.11
-1.8: 0.51 0.01 0.04 0.03 0.11 0.11
-1.6: 0.63 0.01 0.04 0.04 0.15 0.12
-1.4: 0.57 0.01 0.04 0.03 0.15 0.10
-1.2: 0.57 0.01 0.04 0.04 0.17 0.08
-1.0: 0.53 0.01 0.04 0.03 0.17 0.07
-0.8: 0.44 0.01 0.03 0.03 0.16 0.05
-0.6: 0.33 0.00 0.02 0.02 0.13 0.03
-0.4: 0.30 0.00 0.02 0.02 0.11 0.04
-0.2: 0.17 0.00 0.01 0.01 0.06 0.02
0.0: 0.05 0.00 0.00 0.00 0.02 0.01
1.4: 0.01 0.00 0.00 0.00 0.00 0.00
1.6: 0.02 0.01 0.00 0.00 0.00 0.00
1.8: 0.02 0.01 0.00 0.00 0.00 0.00
2.0: 0.04 0.01 0.00 0.00 0.00 0.00
2.2: 0.13 0.02 0.01 0.00 0.00 0.00
2.4: 0.24 0.04 0.02 0.01 0.01 0.01
2.6: 0.42 0.08 0.03 0.01 0.02 0.02
2.8: 0.53 0.10 0.04 0.01 0.02 0.02
3.0: 0.46 0.08 0.03 0.01 0.02 0.02
3.2: 0.54 0.09 0.03 0.01 0.03 0.03
3.4: 0.56 0.09 0.03 0.01 0.03 0.03
3.6: 0.53 0.08 0.03 0.01 0.04 0.03
3.8: 0.47 0.07 0.03 0.01 0.03 0.03
4.0: 0.47 0.06 0.03 0.01 0.04 0.03
4.2: 0.47 0.05 0.04 0.01 0.03 0.03
4.4: 0.49 0.05 0.04 0.01 0.04 0.03
4.6: 0.52 0.04 0.05 0.02 0.04 0.03
4.8: 0.51 0.03 0.06 0.02 0.03 0.03
5.0: 0.53 0.02 0.07 0.02 0.03 0.03
5.2: 0.50 0.02 0.07 0.01 0.03 0.02
5.4: 0.56 0.01 0.09 0.02 0.02 0.02
5.6: 0.62 0.01 0.10 0.02 0.03 0.02
5.8: 0.55 0.01 0.09 0.02 0.03 0.03
6.0: 0.48 0.01 0.08 0.01 0.02 0.03
6.2: 0.61 0.01 0.10 0.02 0.03 0.03

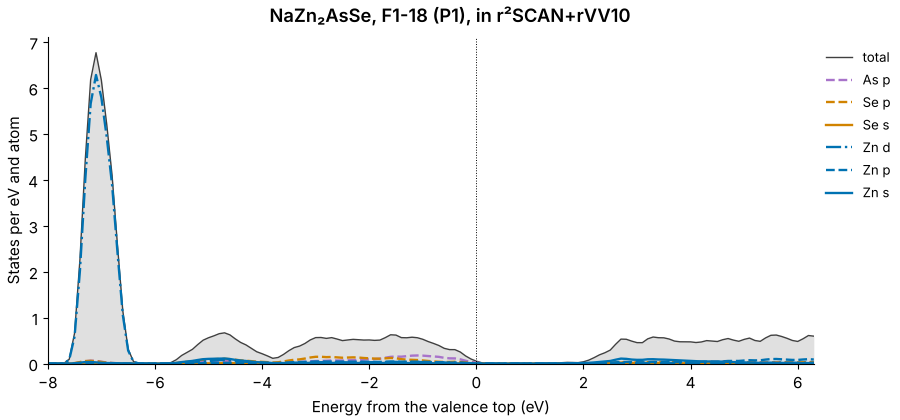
Density of states of F1-18, smeared by 0.1 eV. The gap on the k-mesh is 1.38 eV. The valence top has most weight on As p, and the conduction bottom on Zn s. No bands along a path were calculated for this cell of 40 atoms.

F1-358, an ordering of polymorph F1, has 40 atoms in the cell that was calculated.
Relaxed:
P1; a 8.225, b 8.289, c 12.979, α 80.1, β 80.8, γ 75.7
Na 0.374 0.370 0.123
Na 0.130 0.618 0.877
Na 0.375 0.873 0.621
Na 0.128 0.124 0.373
Na 0.880 0.368 0.124
Na 0.624 0.618 0.876
Na 0.878 0.869 0.623
Na 0.624 0.124 0.373
Zn 0.281 0.829 0.051
Zn 0.235 0.165 0.950
Zn 0.451 0.439 0.708
Zn 0.045 0.582 0.306
Zn 0.286 0.347 0.540
Zn 0.217 0.682 0.447
Zn 0.455 0.967 0.212
Zn 0.045 0.049 0.805
Zn 0.778 0.825 0.062
Zn 0.703 0.188 0.956
Zn 0.981 0.434 0.698
Zn 0.511 0.582 0.304
Zn 0.781 0.315 0.546
Zn 0.716 0.702 0.439
Zn 0.961 0.955 0.210
Zn 0.520 0.076 0.807
As 0.313 0.396 0.350
As 0.192 0.595 0.641
As 0.442 0.341 0.892
As 0.316 0.894 0.854
As 0.192 0.088 0.140
As 0.440 0.840 0.394
As 0.697 0.087 0.140
As 0.944 0.844 0.395
Se 0.059 0.647 0.106
Se 0.056 0.160 0.609
Se 0.809 0.409 0.356
Se 0.698 0.577 0.637
Se 0.944 0.330 0.888
Se 0.565 0.645 0.104
Se 0.810 0.900 0.857
Se 0.560 0.153 0.606
Na has 6 As/Se at 2.95–3.15 Å; Zn has 3 or 4 As/Se at 2.39–2.79 Å.
By those neighbours, the Na polyhedra share edges with one another and form sheets; the Zn polyhedra share corners and edges with one another and form sheets. All the bonds between cations and anions together form a three-dimensional network.
Volume 20.96 Å³/atom. Energy +10.1 meV/atom above DFT's lowest, where the learned potential had +9.3 above its own lowest of these.
On the final k-mesh, 3×3×2, the largest force is 0.040 eV/Å.
The gap is 1.06 eV, and direct.
The valence top lies at k = (0.000, 0.000, 0.000) in the calculated cell's axes, and is 64% As p, 13% Zn d, 11% Zn p and 11% Se p. Its inverse masses along x, y and z are 9.45, 0.45 and 0.58 per electron mass.
The conduction bottom lies at k = (0.000, 0.000, 0.000) in the calculated cell's axes, and is 55% Zn s, 22% Se s, 7% As s, 4% Zn p and 4% Na s. Its inverse masses along x, y and z are 6.97, 3.96 and 6.21 per electron mass.
The relaxation and the bands in r²SCAN+rVV10 took 42.18 CPU core-hours.
In our DFT code, on that code's own k-mesh, r²SCAN without rVV10 gives a gap of 1.10 eV and the hybrid with 14.1% exact exchange 1.86 eV. That share is 1/ε∞, with ε∞ = 7.09 from r²SCAN's linear response for S4, since this one's own ε∞ wasn't calculated. Adding the shift gives 1.82 eV.
The r²SCAN and hybrid runs together took 10.77 CPU core-hours.

F1-4, an ordering of polymorph F1, has 20 atoms in the cell that was calculated.
Its relaxation, from the learned potential's structure, with the volume in Å³/atom, the pressure in GPa, the largest force in eV/Å and the energy in meV/atom above the last step's:
21.095 -0.51 0.093 +0.68
20.675 +0.32 0.093 +0.52
20.853 +0.09 0.005 0.00
Relaxed:
P-1; a 7.071, b 8.201, c 8.251, α 104.3, β 115.0, γ 90.0
Na 1d 0.500 0.000 0.000
Na 2i 0.002 0.752 0.000
Na 1e 0.500 0.500 0.000
Zn 2i 0.639 0.911 0.612
Zn 2i 0.837 0.827 0.350
Zn 2i 0.140 0.646 0.612
Zn 2i 0.663 0.403 0.651
As 2i 0.462 0.819 0.259
As 2i 0.038 0.439 0.741
Se 2i 0.036 0.933 0.733
Se 2i 0.536 0.685 0.731
Na has 6 As/Se at 2.98–3.07 Å; Zn has 4 As/Se at 2.42–2.75 Å.
By those neighbours, the Na polyhedra share edges with one another and form sheets; the Zn polyhedra share corners and edges with one another and form sheets. All the bonds between cations and anions together form a three-dimensional network.

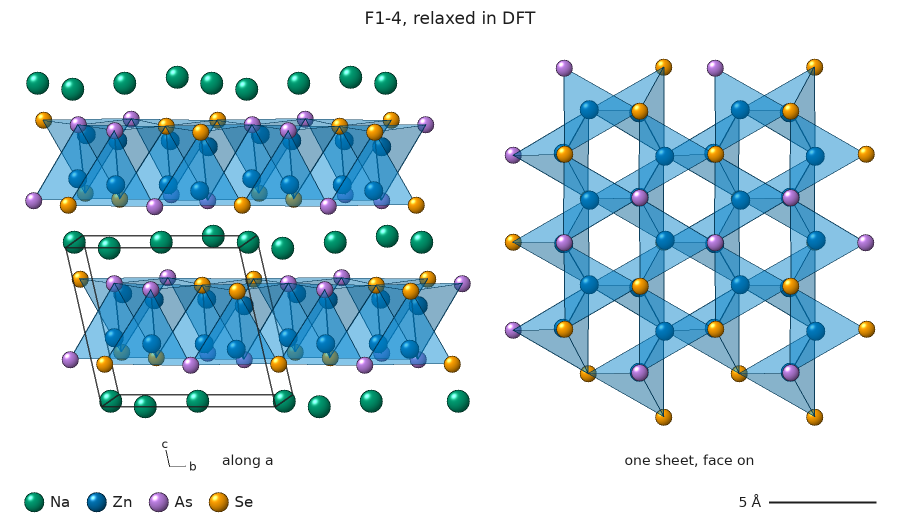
F1-4, relaxed in DFT, seen along a (left) and as one sheet, face on (right), with its conventional cell outlined. Polyhedra are drawn round Zn, and the bonds of Na are left out.

Volume 20.85 Å³/atom. Energy +3.2 meV/atom above DFT's lowest, where the learned potential had +1.5 above its own lowest of these.
On the final k-mesh, 4×3×3, the largest force is 0.014 eV/Å.
The gap is 1.49 eV, and direct.
The valence top lies at Γ, and is 49% As p, 30% Se p, 13% Zn d and 6% Zn p. Its inverse masses along x, y and z are 1.01, 6.42 and 0.38 per electron mass.
The conduction bottom lies at Γ, and is 70% Zn s, 10% Se s, 10% As s and 4% As d. Its inverse masses along x, y and z are 7.84, 8.07 and 0.46 per electron mass.
The relaxation and the bands in r²SCAN+rVV10 took 10.24 CPU core-hours.
In our DFT code, on that code's own k-mesh, r²SCAN without rVV10 gives a gap of 1.52 eV and the hybrid with 14.1% exact exchange 2.34 eV. That share is 1/ε∞, with ε∞ = 7.09 from r²SCAN's linear response for S4, since this one's own ε∞ wasn't calculated. Adding the shift gives 2.31 eV.
The r²SCAN and hybrid runs together took 0.6 CPU core-hours.
The bands nearest the valence top, in eV from it:
Γ: -1.44 -1.27 -0.89 -0.84 -0.72 -0.34 -0.07 0.00 1.49 1.59 2.35 2.69 2.76 3.49 3.51 4.04
X: -1.60 -1.46 -1.36 -1.26 -0.76 -0.76 -0.47 -0.45 2.23 2.36 2.62 2.71 2.72 2.84 3.08 3.15
Y: -1.85 -1.84 -1.47 -1.43 -0.68 -0.54 -0.52 -0.43 2.94 3.05 3.22 3.22 3.49 3.50 3.54 3.73
Z: -1.87 -1.43 -1.15 -0.96 -0.77 -0.62 -0.20 -0.14 1.68 2.17 2.52 3.14 3.34 3.49 3.86 4.09
R_2: -1.45 -1.43 -1.33 -1.32 -1.19 -1.15 -0.83 -0.55 2.72 2.97 3.19 3.27 3.50 3.57 3.69 3.79
T_2: -1.85 -1.82 -1.79 -1.75 -1.27 -1.01 -0.69 -0.64 3.29 3.31 3.61 3.64 3.80 3.91 4.27 4.32
U_2: -1.59 -1.40 -1.28 -1.19 -0.92 -0.92 -0.52 -0.49 2.20 2.31 2.62 2.77 2.90 3.00 3.23 3.45
V_2: -1.69 -1.60 -1.36 -1.29 -1.19 -1.13 -0.76 -0.47 3.12 3.31 3.36 3.47 3.48 3.58 3.70 3.76
0.5 of the way from Γ to X: -1.54 -1.37 -1.17 -1.10 -1.03 -0.84 -0.42 -0.15 2.34 2.39 2.52 2.61 3.03 3.22 3.35 3.40
0.5 of the way from Y to Γ: -1.70 -1.51 -1.41 -1.06 -0.71 -0.69 -0.36 -0.19 2.29 2.40 2.69 3.12 3.26 3.54 3.64 3.75
0.5 of the way from Γ to Z: -1.47 -1.23 -1.12 -0.94 -0.82 -0.69 -0.13 -0.06 1.58 2.23 2.27 2.55 3.09 3.52 3.75 4.03
0.5 of the way from R_2 to Γ: -1.67 -1.55 -1.47 -1.18 -1.00 -0.80 -0.47 -0.32 2.50 2.75 2.82 2.84 3.14 3.29 3.47 3.77
0.5 of the way from Γ to T_2: -1.71 -1.64 -1.57 -1.20 -0.91 -0.84 -0.51 -0.23 2.34 2.69 2.77 3.08 3.40 3.59 3.65 4.25
0.5 of the way from U_2 to Γ: -1.53 -1.39 -1.14 -1.08 -1.06 -0.93 -0.50 -0.17 2.35 2.43 2.62 2.80 2.93 3.10 3.31 3.48
0.5 of the way from Γ to V_2: -1.74 -1.53 -1.45 -1.16 -1.01 -0.89 -0.44 -0.28 2.67 2.78 2.86 2.93 3.19 3.42 3.55 3.70
The density of states per eV and atom, smeared by 0.1 eV, against the energy in eV from the valence top. An orbital's share counts only what lies in the atoms' spheres. Energies with no states are left out. Columns: total, Zn s, Zn p, Zn d, As p, Se p.
-7.6: 0.02 0.00 0.00 0.02 0.00 0.00
-7.4: 1.35 0.01 0.00 1.20 0.02 0.02
-7.2: 5.79 0.04 0.01 5.26 0.06 0.06
-7.0: 6.71 0.02 0.01 6.28 0.05 0.05
-6.8: 4.77 0.01 0.01 4.54 0.01 0.01
-6.6: 1.30 0.01 0.00 1.21 0.00 0.00
-6.4: 0.04 0.00 0.00 0.04 0.00 0.00
-5.6: 0.06 0.01 0.00 0.00 0.01 0.01
-5.4: 0.19 0.04 0.01 0.01 0.02 0.03
-5.2: 0.31 0.06 0.01 0.02 0.03 0.05
-5.0: 0.68 0.13 0.02 0.07 0.06 0.11
-4.8: 0.63 0.11 0.01 0.07 0.05 0.10
-4.6: 0.59 0.09 0.01 0.07 0.05 0.10
-4.4: 0.58 0.08 0.02 0.06 0.05 0.09
-4.2: 0.29 0.03 0.01 0.03 0.03 0.05
-4.0: 0.23 0.03 0.01 0.02 0.02 0.04
-3.8: 0.13 0.02 0.01 0.01 0.01 0.02
-3.6: 0.24 0.01 0.02 0.01 0.02 0.06
-3.4: 0.21 0.01 0.02 0.01 0.02 0.05
-3.2: 0.45 0.01 0.04 0.02 0.04 0.11
-3.0: 0.60 0.02 0.05 0.03 0.06 0.16
-2.8: 0.53 0.01 0.04 0.03 0.06 0.14
-2.6: 0.45 0.01 0.04 0.02 0.06 0.12
-2.4: 0.58 0.02 0.05 0.03 0.08 0.15
-2.2: 0.63 0.02 0.06 0.03 0.10 0.15
-2.0: 0.40 0.01 0.03 0.02 0.07 0.09
-1.8: 0.45 0.01 0.03 0.03 0.09 0.10
-1.6: 0.61 0.01 0.04 0.04 0.14 0.12
-1.4: 0.69 0.02 0.05 0.04 0.18 0.12
-1.2: 0.51 0.01 0.04 0.03 0.15 0.07
-1.0: 0.47 0.01 0.04 0.03 0.15 0.06
-0.8: 0.52 0.01 0.04 0.04 0.19 0.05
-0.6: 0.40 0.00 0.03 0.03 0.15 0.05
-0.4: 0.35 0.00 0.02 0.03 0.12 0.05
-0.2: 0.15 0.00 0.01 0.01 0.05 0.03
0.0: 0.05 0.00 0.00 0.00 0.02 0.01
1.4: 0.01 0.00 0.00 0.00 0.00 0.00
1.6: 0.04 0.01 0.00 0.00 0.00 0.00
1.8: 0.01 0.00 0.00 0.00 0.00 0.00
2.2: 0.11 0.02 0.01 0.00 0.00 0.00
2.4: 0.21 0.04 0.01 0.00 0.01 0.01
2.6: 0.36 0.08 0.02 0.01 0.02 0.01
2.8: 0.57 0.11 0.04 0.01 0.03 0.02
3.0: 0.49 0.09 0.03 0.01 0.02 0.02
3.2: 0.43 0.07 0.03 0.01 0.02 0.02
3.4: 0.67 0.11 0.04 0.01 0.04 0.04
3.6: 0.51 0.08 0.03 0.01 0.03 0.03
3.8: 0.40 0.06 0.02 0.01 0.03 0.03
4.0: 0.53 0.07 0.04 0.02 0.04 0.04
4.2: 0.46 0.05 0.04 0.01 0.03 0.03
4.4: 0.42 0.04 0.04 0.01 0.03 0.03
4.6: 0.64 0.06 0.06 0.02 0.05 0.04
4.8: 0.49 0.03 0.05 0.01 0.03 0.03
5.0: 0.51 0.02 0.06 0.02 0.03 0.03
5.2: 0.49 0.02 0.07 0.01 0.02 0.02
5.4: 0.62 0.02 0.10 0.02 0.03 0.03
5.6: 0.61 0.01 0.10 0.02 0.03 0.03
5.8: 0.40 0.01 0.07 0.01 0.02 0.02
6.0: 0.52 0.01 0.09 0.02 0.02 0.03
6.2: 0.58 0.01 0.10 0.02 0.03 0.03
6.4: 0.63 0.01 0.09 0.02 0.04 0.04
6.6: 0.55 0.02 0.07 0.02 0.04 0.04
6.8: 0.54 0.01 0.06 0.02 0.03 0.03
7.0: 0.51 0.01 0.06 0.02 0.03 0.03

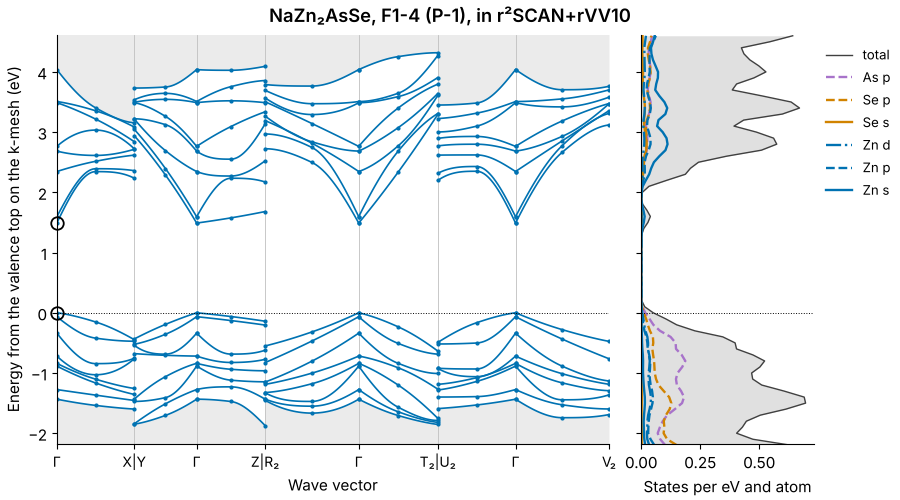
Bands and density of states of F1-4, in its cell of 20 atoms. The gap is 1.49 eV and direct. The valence top lies at Γ with most weight on As p, and the conduction bottom at Γ with most on Zn s. Dots are calculated levels and lines join them in order of energy; only 16 bands round the valence top were kept, and any others lie in the grey areas. Rings mark the band edges.

F1-61, an ordering of polymorph F1, has 40 atoms in the cell that was calculated.
Relaxed:
P1; a 8.214, b 8.286, c 12.990, α 79.9, β 80.9, γ 75.8
Na 0.374 0.374 0.125
Na 0.126 0.622 0.874
Na 0.376 0.873 0.628
Na 0.125 0.123 0.376
Na 0.875 0.377 0.123
Na 0.624 0.626 0.873
Na 0.873 0.876 0.624
Na 0.625 0.124 0.376
Zn 0.288 0.792 0.051
Zn 0.215 0.198 0.952
Zn 0.477 0.420 0.700
Zn 0.049 0.556 0.287
Zn 0.298 0.305 0.549
Zn 0.222 0.661 0.444
Zn 0.482 0.921 0.189
Zn 0.020 0.083 0.809
Zn 0.779 0.831 0.052
Zn 0.703 0.215 0.964
Zn 0.952 0.448 0.706
Zn 0.528 0.552 0.286
Zn 0.767 0.326 0.561
Zn 0.717 0.682 0.454
Zn 0.963 0.920 0.188
Zn 0.534 0.087 0.802
As 0.307 0.402 0.360
As 0.440 0.345 0.892
As 0.054 0.657 0.102
As 0.688 0.597 0.641
As 0.943 0.340 0.893
As 0.564 0.659 0.102
As 0.689 0.097 0.148
As 0.562 0.147 0.608
Se 0.191 0.593 0.640
Se 0.306 0.911 0.859
Se 0.191 0.088 0.145
Se 0.439 0.839 0.391
Se 0.058 0.157 0.609
Se 0.806 0.416 0.360
Se 0.811 0.901 0.854
Se 0.945 0.843 0.390
Na has 6 As/Se at 2.96–3.10 Å; Zn has 3 or 4 As/Se at 2.39–2.83 Å.
By those neighbours, the Na polyhedra share edges with one another and form sheets; the Zn polyhedra share corners and edges with one another and form sheets. All the bonds between cations and anions together form a three-dimensional network.
Volume 20.94 Å³/atom. Energy +5.4 meV/atom above DFT's lowest, where the learned potential had +4.4 above its own lowest of these.
On the final k-mesh, 3×3×2, the largest force is 0.042 eV/Å.
The gap is 1.25 eV, and direct.
The valence top lies at k = (0.000, 0.000, 0.000) in the calculated cell's axes, and is 62% As p, 15% Se p, 13% Zn d and 9% Zn p. Its inverse masses along x, y and z are 9.06, 0.48 and 0.17 per electron mass.
The conduction bottom lies at k = (0.000, 0.000, 0.000) in the calculated cell's axes, and is 68% Zn s, 11% Se s, 8% As s, 4% As d and 3% Zn p. Its inverse masses along x, y and z are 7.75, 1.87 and 6.38 per electron mass.
The relaxation and the bands in r²SCAN+rVV10 took 61.98 CPU core-hours.
In our DFT code, on that code's own k-mesh, r²SCAN without rVV10 gives a gap of 1.28 eV and the hybrid with 14.1% exact exchange 2.08 eV. That share is 1/ε∞, with ε∞ = 7.09 from r²SCAN's linear response for S4, since this one's own ε∞ wasn't calculated. Adding the shift gives 2.05 eV.
The r²SCAN and hybrid runs together took 12.07 CPU core-hours.

F1-SQS, a special quasirandom structure of polymorph F1, has 40 atoms in the cell that was calculated.
Relaxed:
P1; a 8.220, b 8.278, c 13.022, α 80.2, β 80.9, γ 75.6
Na 0.377 0.381 0.116
Na 0.128 0.624 0.875
Na 0.377 0.870 0.631
Na 0.127 0.126 0.378
Na 0.873 0.378 0.119
Na 0.621 0.627 0.871
Na 0.873 0.869 0.630
Na 0.621 0.123 0.379
Zn 0.280 0.848 0.046
Zn 0.231 0.177 0.940
Zn 0.458 0.412 0.702
Zn 0.034 0.565 0.301
Zn 0.282 0.318 0.561
Zn 0.225 0.685 0.465
Zn 0.447 0.952 0.209
Zn 0.045 0.033 0.791
Zn 0.778 0.828 0.042
Zn 0.716 0.180 0.926
Zn 0.985 0.412 0.696
Zn 0.522 0.593 0.302
Zn 0.783 0.293 0.563
Zn 0.703 0.683 0.456
Zn 0.975 0.946 0.199
Zn 0.529 0.068 0.798
As 0.189 0.592 0.648
As 0.440 0.352 0.893
As 0.311 0.903 0.858
As 0.187 0.106 0.141
As 0.440 0.844 0.395
As 0.063 0.152 0.604
As 0.806 0.904 0.856
As 0.558 0.148 0.604
Se 0.310 0.410 0.353
Se 0.053 0.666 0.112
Se 0.805 0.411 0.358
Se 0.695 0.584 0.642
Se 0.939 0.348 0.893
Se 0.557 0.660 0.109
Se 0.693 0.088 0.143
Se 0.944 0.829 0.391
Na has 6 As/Se at 2.91–3.15 Å; Zn has 3 or 4 As/Se at 2.37–2.83 Å.
By those neighbours, the Na polyhedra share edges with one another and form sheets; the Zn polyhedra share corners and edges with one another and form sheets. All the bonds between cations and anions together form a three-dimensional network.
Volume 20.99 Å³/atom. Energy +17.1 meV/atom above DFT's lowest, where the learned potential had +16.2 above its own lowest of these.
On the final k-mesh, 3×3×2, the largest force is 0.026 eV/Å.
The gap is 1.02 eV, and direct.
The valence top lies at k = (0.000, 0.000, 0.000) in the calculated cell's axes, and is 66% As p, 12% Zn d, 11% Se p and 10% Zn p. Its inverse masses along x, y and z are 9.38, 0.36 and 0.18 per electron mass.
The conduction bottom lies at k = (0.000, 0.000, 0.000) in the calculated cell's axes, and is 62% Zn s, 14% Se s, 9% As s and 4% Zn p. Its inverse masses along x, y and z are 7.76, 2.36 and 6.48 per electron mass.
The relaxation and the bands in r²SCAN+rVV10 took 29.3 CPU core-hours.
In our DFT code, on that code's own k-mesh, r²SCAN without rVV10 gives a gap of 1.05 eV and the hybrid with 14.1% exact exchange 1.81 eV. That share is 1/ε∞, with ε∞ = 7.09 from r²SCAN's linear response for S4, since this one's own ε∞ wasn't calculated. Adding the shift gives 1.78 eV.
The r²SCAN and hybrid runs together took 9.53 CPU core-hours.

F2-1, an ordered state, has 30 atoms in the cell that was calculated.
Relaxed:
P1; a 4.096, b 4.096, c 43.675, α 87.3, β 87.3, γ 60.0
Na 0.100 0.099 0.773
Na 0.155 0.154 0.608
Na 0.313 0.314 0.110
Na 0.375 0.375 0.942
Na 0.208 0.209 0.442
Na 0.259 0.261 0.276
Zn 0.061 0.060 0.890
Zn 0.746 0.745 0.837
Zn 0.456 0.455 0.708
Zn 0.805 0.804 0.660
Zn 0.610 0.611 0.223
Zn 0.959 0.960 0.175
Zn 0.670 0.671 0.044
Zn 0.021 0.021 0.997
Zn 0.506 0.505 0.555
Zn 0.854 0.854 0.507
Zn 0.562 0.563 0.376
Zn 0.910 0.911 0.329
As 0.726 0.726 0.894
As 0.474 0.474 0.651
As 0.941 0.942 0.231
As 0.691 0.691 0.988
As 0.836 0.836 0.563
As 0.579 0.580 0.320
Se 0.420 0.419 0.816
Se 0.782 0.781 0.730
Se 0.633 0.634 0.152
Se 0.996 0.996 0.067
Se 0.528 0.528 0.484
Se 0.889 0.889 0.399
Na has 6 As/Se at 3.00–3.17 Å; Zn has 3 or 4 As/Se at 2.37–2.56 Å.
By those neighbours, the Na polyhedra share edges with one another and form sheets; the Zn polyhedra share corners with one another and form sheets. All the bonds between cations and anions together form a three-dimensional network.
Volume 21.12 Å³/atom. Energy +4.5 meV/atom above DFT's lowest, where the learned potential had +5.4 above its own lowest of these.
On the final k-mesh, 7×7×1, the largest force is 0.048 eV/Å.
The gap is 0.72 eV, and direct.
The valence top lies at Γ, and is 68% As p, 14% Zn p, 14% Zn d and 3% Se p, 2-fold degenerate or nearly so. Its inverse masses along x, y and z, as a mean over those bands, are 6.10, 6.11 and 0.00 per electron mass.
The conduction bottom lies at Γ, and is 47% Zn s, 30% Se s, 6% As s, 6% Na s and 3% As p. Its inverse masses along x, y and z are 6.66, 6.66 and 3.14 per electron mass.
The relaxation and the bands in r²SCAN+rVV10 took 29.25 CPU core-hours.
In our DFT code, on that code's own k-mesh, r²SCAN without rVV10 gives a gap of 0.77 eV and the hybrid with 14.1% exact exchange 1.49 eV. That share is 1/ε∞, with ε∞ = 7.09 from r²SCAN's linear response for S4, since this one's own ε∞ wasn't calculated. Adding the shift gives 1.44 eV.
The r²SCAN and hybrid runs together took 3.8 CPU core-hours.

F2-17, an ordering of polymorph F2, has 30 atoms in the cell that was calculated.
Relaxed:
P1; a 4.097, b 4.098, c 43.817, α 87.3, β 87.3, γ 60.0
Na 0.927 0.922 0.226
Na 0.870 0.867 0.392
Na 0.707 0.703 0.889
Na 0.651 0.650 0.055
Na 0.815 0.812 0.558
Na 0.757 0.758 0.723
Zn 0.627 0.626 0.123
Zn 0.277 0.274 0.175
Zn 0.571 0.568 0.291
Zn 0.221 0.218 0.339
Zn 0.404 0.404 0.788
Zn 0.057 0.054 0.836
Zn 0.352 0.349 0.954
Zn 0.002 0.000 0.002
Zn 0.515 0.513 0.457
Zn 0.166 0.163 0.505
Zn 0.463 0.462 0.610
Zn 0.113 0.113 0.658
As 0.609 0.605 0.180
As 0.552 0.549 0.347
As 0.387 0.385 0.844
As 0.332 0.331 0.010
As 0.497 0.494 0.513
As 0.133 0.131 0.602
Se 0.968 0.967 0.101
Se 0.246 0.242 0.268
Se 0.078 0.078 0.766
Se 0.026 0.023 0.931
Se 0.189 0.187 0.434
Se 0.439 0.439 0.680
Na has 6 As/Se at 3.00–3.11 Å; Zn has 3 or 4 As/Se at 2.37–2.56 Å.
By those neighbours, the Na polyhedra share edges with one another and form sheets; the Zn polyhedra share corners with one another and form sheets. All the bonds between cations and anions together form a three-dimensional network.
Volume 21.21 Å³/atom. Energy +4.6 meV/atom above DFT's lowest, where the learned potential had +6.1 above its own lowest of these.
On the final k-mesh, 7×7×1, the largest force is 0.043 eV/Å.
The gap is 0.80 eV, and direct to within 0.005 eV.
The valence top lies at Γ, and is 67% As p, 14% Zn p, 14% Zn d and 4% Se p, 2-fold degenerate or nearly so. Its inverse masses along x, y and z, as a mean over those bands, are 4.25, 4.24 and 0.00 per electron mass.
The conduction bottom lies at Γ, and is 50% Zn s, 30% Se s, 5% Na s, 3% Zn p and 3% As s. Its inverse masses along x, y and z are 6.44, 6.44 and 2.91 per electron mass.
The relaxation and the bands in r²SCAN+rVV10 took 52.1 CPU core-hours.
In our DFT code, on that code's own k-mesh, r²SCAN without rVV10 gives a gap of 0.84 eV and the hybrid with 14.1% exact exchange 1.58 eV. That share is 1/ε∞, with ε∞ = 7.09 from r²SCAN's linear response for S4, since this one's own ε∞ wasn't calculated. Adding the shift gives 1.54 eV.

F2-2, an ordered state, has 30 atoms in the cell that was calculated.
Relaxed:
Cm; a 7.098, b 4.098, c 43.757, α 90.0, β 93.1, γ 90.0
Na 2a 0.098 0.000 0.227
Na 2a 0.155 0.000 0.393
Na 2a 0.314 0.000 0.891
Na 2a 0.374 0.000 0.058
Na 2a 0.208 0.000 0.559
Na 2a 0.259 0.000 0.725
Zn 2a 0.059 0.000 0.110
Zn 2a 0.244 0.500 0.163
Zn 2a 0.450 0.000 0.280
Zn 2a 0.300 0.500 0.328
Zn 2a 0.110 0.500 0.778
Zn 2a 0.460 0.500 0.826
Zn 2a 0.170 0.500 0.956
Zn 2a 0.021 0.000 0.004
Zn 2a 0.010 0.500 0.459
Zn 2a 0.358 0.500 0.506
Zn 2a 0.058 0.500 0.612
Zn 2a 0.406 0.500 0.660
As 2a 0.225 0.500 0.106
As 2a 0.281 0.500 0.272
As 2a 0.441 0.500 0.770
As 2a 0.191 0.500 0.013
As 2a 0.027 0.500 0.515
As 2a 0.389 0.500 0.604
Se 2a 0.418 0.000 0.185
Se 2a 0.474 0.000 0.351
Se 2a 0.134 0.500 0.849
Se 2a 0.496 0.500 0.934
Se 2a 0.336 0.500 0.437
Se 2a 0.080 0.500 0.683
Na has 6 As/Se at 3.00–3.17 Å; Zn has 3 or 4 As/Se at 2.37–2.56 Å.
By those neighbours, the Na polyhedra share edges with one another and form sheets; the Zn polyhedra share corners with one another and form sheets. All the bonds between cations and anions together form a three-dimensional network.
Volume 21.18 Å³/atom. Energy +4.6 meV/atom above DFT's lowest, where the learned potential had +5.6 above its own lowest of these.
On the final k-mesh, 7×7×1, the largest force is 0.036 eV/Å.
The gap is 0.71 eV, and direct.
The valence top lies at k = (0.000, 0.000, 0.000) in the calculated cell's axes, and is 67% As p, 15% Zn p, 14% Zn d and 4% Se p, 2-fold degenerate or nearly so. Its inverse masses along x, y and z, as a mean over those bands, are 3.63, 3.65 and 0.00 per electron mass.
The conduction bottom lies at Γ, and is 47% Zn s, 30% Se s, 6% Na s, 5% As s and 3% As p. Its inverse masses along x, y and z are 6.61, 6.61 and 3.11 per electron mass.
The relaxation and the bands in r²SCAN+rVV10 took 3010 s on 60 CPU cores (AMD EPYC).
In our DFT code, on that code's own k-mesh, r²SCAN without rVV10 gives a gap of 0.75 eV and the hybrid with 14.1% exact exchange 1.48 eV. That share is 1/ε∞, with ε∞ = 7.09 from r²SCAN's linear response for S4, since this one's own ε∞ wasn't calculated. Adding the shift gives 1.43 eV.

F2-32, an ordering of polymorph F2, has 30 atoms in the cell that was calculated.
Relaxed:
R3m; a 4.097, b 4.097, c 131.111, α 90.0, β 90.0, γ 120.0
Na 3a 0.000 0.000 0.075
Na 3a 0.000 0.000 0.130
Na 3a 0.000 0.000 0.296
Na 3a 0.333 0.667 0.018
Na 3a 0.000 0.000 0.185
Na 3a 0.000 0.000 0.241
Zn 3a 0.333 0.667 0.041
Zn 3a 0.667 0.333 0.058
Zn 3a 0.333 0.667 0.097
Zn 3a 0.667 0.333 0.113
Zn 3a 0.333 0.667 0.262
Zn 3a 0.667 0.333 0.278
Zn 3a 0.333 0.667 0.318
Zn 3a 0.000 0.000 0.000
Zn 3a 0.333 0.667 0.148
Zn 3a 0.667 0.333 0.164
Zn 3a 0.333 0.667 0.207
Zn 3a 0.667 0.333 0.223
As 3a 0.333 0.667 0.060
As 3a 0.333 0.667 0.115
As 3a 0.333 0.667 0.281
As 3a 0.667 0.333 0.003
As 3a 0.667 0.333 0.145
As 3a 0.333 0.667 0.226
Se 3a 0.000 0.000 0.033
Se 3a 0.667 0.333 0.089
Se 3a 0.667 0.333 0.255
Se 3a 0.667 0.333 0.310
Se 3a 0.333 0.667 0.171
Se 3a 0.667 0.333 0.200
Na has 6 As/Se at 3.00–3.11 Å; Zn has 3 or 4 As/Se at 2.37–2.56 Å.
By those neighbours, the Na polyhedra share edges with one another and form sheets; the Zn polyhedra share corners with one another and form sheets. All the bonds between cations and anions together form a three-dimensional network.
Volume 21.17 Å³/atom. Energy +4.6 meV/atom above DFT's lowest, where the learned potential had +6.5 above its own lowest of these.
On the final k-mesh, 7×7×1, the largest force is 0.024 eV/Å.
The gap is 0.77 eV, and direct.
The valence top lies at Γ, and is 67% As p, 14% Zn p, 14% Zn d and 4% Se p, 2-fold degenerate or nearly so. Its inverse masses along x, y and z, as a mean over those bands, are 5.58, 5.56 and 0.00 per electron mass.
The conduction bottom lies at Γ, and is 50% Zn s, 30% Se s, 5% Na s, 3% Zn p and 3% As s. Its inverse masses along x, y and z are 6.44, 6.44 and 3.37 per electron mass.
The relaxation and the bands in r²SCAN+rVV10 took 33.58 CPU core-hours.
In our DFT code, on that code's own k-mesh, r²SCAN without rVV10 gives a gap of 0.82 eV and the hybrid with 14.1% exact exchange 1.55 eV. That share is 1/ε∞, with ε∞ = 7.09 from r²SCAN's linear response for S4, since this one's own ε∞ wasn't calculated. Adding the shift gives 1.50 eV.
The r²SCAN and hybrid runs together took 2.36 CPU core-hours.

F2-37, an ordering of polymorph F2, has 30 atoms in the cell that was calculated.
Relaxed:
Cm; a 7.093, b 4.096, c 43.722, α 90.0, β 93.1, γ 90.0
Na 2a 0.924 0.000 0.773
Na 2a 0.867 0.000 0.607
Na 2a 0.705 0.000 0.110
Na 2a 0.652 0.000 0.944
Na 2a 0.811 0.000 0.441
Na 2a 0.757 0.000 0.275
Zn 2a 0.627 0.000 0.876
Zn 2a 0.275 0.000 0.822
Zn 2a 0.573 0.000 0.720
Zn 2a 0.223 0.000 0.672
Zn 2a 0.407 0.000 0.222
Zn 2a 0.059 0.000 0.175
Zn 2a 0.354 0.000 0.057
Zn 2a 0.006 0.000 0.009
Zn 2a 0.512 0.000 0.542
Zn 2a 0.162 0.000 0.494
Zn 2a 0.457 0.000 0.376
Zn 2a 0.108 0.000 0.328
As 2a 0.607 0.000 0.819
As 2a 0.243 0.000 0.729
As 2a 0.077 0.000 0.231
As 2a 0.024 0.000 0.066
As 2a 0.493 0.000 0.486
As 2a 0.438 0.000 0.320
Se 2a 0.968 0.000 0.898
Se 2a 0.549 0.000 0.650
Se 2a 0.385 0.000 0.153
Se 2a 0.332 0.000 0.987
Se 2a 0.186 0.000 0.565
Se 2a 0.131 0.000 0.399
Na has 6 As/Se at 3.00–3.11 Å; Zn has 3 or 4 As/Se at 2.37–2.56 Å.
By those neighbours, the Na polyhedra share edges with one another and form sheets; the Zn polyhedra share corners with one another and form sheets. All the bonds between cations and anions together form a three-dimensional network.
Volume 21.14 Å³/atom. Energy +4.4 meV/atom above DFT's lowest, where the learned potential had +6.8 above its own lowest of these.
On the final k-mesh, 7×7×1, the largest force is 0.032 eV/Å.
The gap is 0.77 eV, and direct.
The valence top lies at Γ, and is 67% As p, 14% Zn p, 14% Zn d and 4% Se p, 2-fold degenerate or nearly so. Its inverse masses along x, y and z, as a mean over those bands, are 4.70, 4.63 and 0.00 per electron mass.
The conduction bottom lies at Γ, and is 50% Zn s, 30% Se s, 5% Na s, 4% As p and 3% Zn p. Its inverse masses along x, y and z are 6.55, 6.55 and 3.27 per electron mass.
The relaxation and the bands in r²SCAN+rVV10 took 1489 s on 60 CPU cores (AMD EPYC), not counting earlier runs of it.
In our DFT code, on that code's own k-mesh, r²SCAN without rVV10 gives a gap of 0.82 eV and the hybrid with 14.1% exact exchange 1.55 eV. That share is 1/ε∞, with ε∞ = 7.09 from r²SCAN's linear response for S4, since this one's own ε∞ wasn't calculated. Adding the shift gives 1.50 eV.
